# Bound pairs of defects: Na5SbO, polymorph S1

The nominal charges in Na5SbO are Na +1, Sb -3 and O -2.

Defects of opposite charge attract, and two antisites that undo each other can sit side by side. So the cheapest neutral exchanges or pairs of vacancies were put in one cell and relaxed, the first on its chosen site and the second on the nearest site of its kind. A vacancy near its own interstitial wasn't tried. Such a pair may heal, but where it doesn't it can be much cheaper than the two apart. Such a cell is neutral, but its dipole still meets its images. That is taken away as for two point charges, of the size that the two have when apart, in the static permittivity, and half of it joins the error bar, taken at their nominal charges if those are larger.

The supercell of 112 atoms, the settings of VASP's r²SCAN+rVV10, the formation energy and the crystal's chemical potentials are those of the native point defects. There the perfect cell's energy was −866.9223 eV, and HSE06's band edges gave E_v = 1.344 eV and a gap of 1.52 eV.

## The O-on-Sb antisite with the Sb-on-O antisite

The two sites are 4.36 Å apart in the perfect crystal. VASP printed this energy after each step of the relaxation, in eV, and then these last iterations.

```
   1 F= -.85409570E+03 E0= -.85409570E+03  d E =-.553400E-27
   1 F= -.85890906E+03 E0= -.85890906E+03  d E =-.858909E+03
   2 F= -.86023004E+03 E0= -.86023004E+03  d E =-.860230E+03
   3 F= -.86091907E+03 E0= -.86091907E+03  d E =-.860919E+03
   4 F= -.86135442E+03 E0= -.86135442E+03  d E =-.861354E+03
   5 F= -.86173224E+03 E0= -.86173224E+03  d E =-.861732E+03
   6 F= -.86192302E+03 E0= -.86192302E+03  d E =-.861923E+03
   7 F= -.86205900E+03 E0= -.86205900E+03  d E =-.862059E+03
   8 F= -.86213750E+03 E0= -.86213750E+03  d E =-.862138E+03
   9 F= -.86221096E+03 E0= -.86221096E+03  d E =-.862211E+03
  10 F= -.86225164E+03 E0= -.86225164E+03  d E =-.862252E+03
  11 F= -.86229208E+03 E0= -.86229208E+03  d E =-.862292E+03
  12 F= -.86230381E+03 E0= -.86230381E+03  d E =-.862304E+03
  13 F= -.86232740E+03 E0= -.86232740E+03  d E =-.862327E+03
  14 F= -.86233165E+03 E0= -.86233165E+03  d E =-.862332E+03
  15 F= -.86233566E+03 E0= -.86233566E+03  d E =-.862336E+03
  16 F= -.86233896E+03 E0= -.86233896E+03  d E =-.862339E+03
  17 F= -.86234178E+03 E0= -.86234178E+03  d E =-.862342E+03
  18 F= -.86234374E+03 E0= -.86234374E+03  d E =-.862344E+03
   1 F= -.86234536E+03 E0= -.86234536E+03  d E =-.165980E-13

       N       E                     dE             d eps       ncg     rms          rms(c)
...
DAV:   2    -0.862357223744E+03    0.13908E-01   -0.20787E-01   795   0.128E+00    0.737E-01
DAV:   3    -0.862344323676E+03    0.12900E-01   -0.34735E-02   975   0.546E-01    0.281E-01
DAV:   4    -0.862345641361E+03   -0.13177E-02   -0.28027E-02   825   0.343E-01    0.163E-01
DAV:   5    -0.862345452268E+03    0.18909E-03   -0.39904E-03   795   0.172E-01    0.126E-01
DAV:   6    -0.862345482203E+03   -0.29935E-04   -0.43689E-03   600   0.194E-01    0.856E-02
DAV:   7    -0.862345360370E+03    0.12183E-03   -0.59502E-04   570   0.517E-02
   1 F= -.86234536E+03 E0= -.86234536E+03  d E =-.165980E-13

  free  energy   TOTEN  =      -862.34536037 eV
  energy  without entropy=     -862.34536037  energy(sigma->0) =     -862.34536037
```

With the other k-point the same atoms gave this.

```
   1 F= -.86230091E+03 E0= -.86230091E+03  d E =-.321559E-23
```

Among the native defects, the two relaxed states gave these values.

| State | E_defect − E_perfect (eV) | Far atoms' constant (V) | E_corr (eV) | E_f against the pure elements, at E_F = 0 (eV) |
|---|---|---|---|---|
| O-on-Sb antisite at +1 | 17.487 | 0.137 | −0.011 | −1.05 |
| Sb-on-O antisite at −1 | −11.946 | −0.106 | 0.020 | 6.60 |

The pair's cell lies −862.3454 − (−866.9223) = 4.577 eV from the perfect one, and its largest force ended at 0.031 eV/Å. The relaxation and the second sampling of k took 23 min of wall time on 60 CPU cores. Far apart the two are cheapest at charges +1 and −1, where they cost (17.487) + (−0.011) + (−11.946) + (0.020) = 5.549 eV, counting each one's difference and its correction. Two such point charges attract by 0.292 eV among their images and by 0.266 eV alone, so +0.026 eV is added to the pair's cell. Their binding energy is 5.549 − (4.603) = 0.95 ± 0.09 eV, where a positive value means that they attract. The error bar covers the k-points, the corrections and the three relaxations, and leaves out strain between images and the functional. An exchange adds and removes nothing, so the pair costs 4.60 eV under any conditions.

At the undoped crystal's Fermi level at 600 K a lone defect can take another charge. In their lowest charges there, the two cost 5.12 eV when O-rich and 5.55 eV when O-poor, so against those the neutral pair is bound by 0.52 and 0.95 eV. A charged pair wasn't tried, and could bind more.

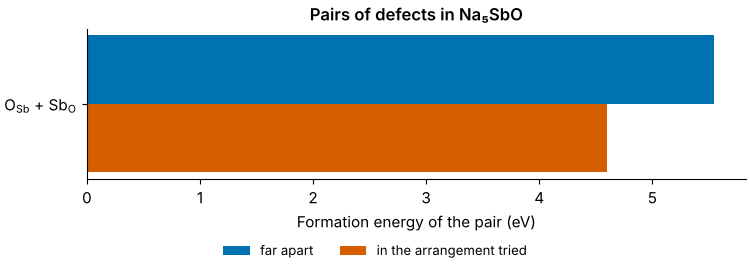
Each neutral pair's formation energy with its two defects far apart, and with the second on the nearest site of its kind to the first one's chosen site, which needn't be the closest pair in the crystal. The difference is their binding energy. A subscript is the site.

One arrangement of each pair was tried: the first defect on its chosen site, and the second on the nearest to that, which needn't be its own best. Another may bind more strongly.
